# Local structure and the atoms' vibrations: In2Ni3Si3, polymorph S1

The nominal charges in In2Ni3Si3 are In +3, Ni +2 and Si -4.

The phonons here are calculated in the learned interatomic potential that was used for the structure search.

Total scattering and X-ray absorption fine structure see distances between atoms, blurred by vibration. Neighbours tend to move together, so the blur is less than their separate motions would give. For two atoms joined by the unit vector d, the mean square relative displacement is σ² = d·U₁·d + d·U₂·d − 2⟨(d·u₁)(d·u₂)⟩, where U is an atom's own mean square displacement and the last term is summed over all the phonons with their phases.

## Polymorph S1

The phonons are the learned potential's, from a supercell of 2944 atoms and a mesh of 16×14×2 wave vectors. Distances are those of its static structure, with no thermal expansion.

### Near contacts

Each row is a set of contacts that symmetry makes equal, in the first shell of its two elements. Two elements are listed if their shortest distance is within 1.25 times the larger of their nearest-neighbour distances. A shell ends at the widest gap in their distances that begins within 1.35 times the shortest. σ² is in Å². The last column is the share of the two atoms' separate motion at 300 K that their moving together removes.

| Pair | Length (Å) | In the primitive cell | σ² at 20 K | σ² at 100 K | σ² at 200 K | σ² at 300 K | σ² at 450 K | σ² at 600 K | Correlation |
| --- | --- | --- | --- | --- | --- | --- | --- | --- | --- |
| Si–Si | 2.571 | 2 | 0.0038 | 0.0041 | 0.0052 | 0.0068 | 0.0095 | 0.0123 | 43% |
| Si–Si | 2.575 | 2 | 0.0039 | 0.0042 | 0.0054 | 0.0070 | 0.0098 | 0.0127 | 46% |
| Si–Si | 2.587 | 2 | 0.0039 | 0.0043 | 0.0055 | 0.0072 | 0.0100 | 0.0130 | 43% |
| Si–Si | 2.590 | 2 | 0.0039 | 0.0042 | 0.0055 | 0.0071 | 0.0099 | 0.0129 | 41% |
| Si–Si | 2.707 | 2 | 0.0047 | 0.0054 | 0.0075 | 0.0102 | 0.0145 | 0.0190 | 23% |
| Si–Si | 2.742 | 2 | 0.0045 | 0.0051 | 0.0069 | 0.0093 | 0.0131 | 0.0172 | 40% |
| Si–Si | 2.744 | 2 | 0.0045 | 0.0050 | 0.0068 | 0.0091 | 0.0128 | 0.0167 | 39% |
| Si–Si | 2.838 | 2 | 0.0067 | 0.0092 | 0.0147 | 0.0210 | 0.0307 | 0.0405 | 6% |
| Si–Ni | 2.289 | 2 | 0.0028 | 0.0030 | 0.0037 | 0.0048 | 0.0067 | 0.0087 | 58% |
| Si–Ni | 2.300 | 2 | 0.0029 | 0.0031 | 0.0039 | 0.0051 | 0.0070 | 0.0091 | 59% |
| Si–Ni | 2.311 | 2 | 0.0028 | 0.0031 | 0.0040 | 0.0052 | 0.0073 | 0.0094 | 50% |
| Si–Ni | 2.316 | 2 | 0.0029 | 0.0031 | 0.0040 | 0.0053 | 0.0073 | 0.0095 | 50% |
| Si–Ni | 2.318 | 2 | 0.0029 | 0.0031 | 0.0041 | 0.0054 | 0.0075 | 0.0097 | 50% |
| Si–Ni | 2.324 | 2 | 0.0030 | 0.0033 | 0.0043 | 0.0057 | 0.0080 | 0.0104 | 54% |
| Si–Ni | 2.326 | 2 | 0.0029 | 0.0032 | 0.0041 | 0.0054 | 0.0076 | 0.0099 | 49% |
| Si–Ni | 2.333 | 2 | 0.0031 | 0.0034 | 0.0045 | 0.0059 | 0.0083 | 0.0108 | 54% |
| Si–Ni | 2.333 | 2 | 0.0031 | 0.0034 | 0.0045 | 0.0059 | 0.0083 | 0.0108 | 54% |
| Si–Ni | 2.334 | 2 | 0.0031 | 0.0034 | 0.0045 | 0.0059 | 0.0083 | 0.0108 | 57% |
| Si–Ni | 2.337 | 2 | 0.0031 | 0.0033 | 0.0044 | 0.0057 | 0.0081 | 0.0105 | 54% |
| Si–Ni | 2.339 | 2 | 0.0032 | 0.0034 | 0.0045 | 0.0060 | 0.0085 | 0.0110 | 57% |
| Si–Ni | 2.342 | 2 | 0.0029 | 0.0031 | 0.0040 | 0.0053 | 0.0074 | 0.0095 | 47% |
| Si–Ni | 2.346 | 2 | 0.0032 | 0.0037 | 0.0050 | 0.0068 | 0.0096 | 0.0126 | 52% |
| Si–Ni | 2.346 | 2 | 0.0031 | 0.0034 | 0.0045 | 0.0059 | 0.0083 | 0.0108 | 54% |
| Si–Ni | 2.350 | 2 | 0.0032 | 0.0036 | 0.0048 | 0.0064 | 0.0091 | 0.0118 | 53% |
| Si–Ni | 2.353 | 2 | 0.0032 | 0.0037 | 0.0051 | 0.0069 | 0.0098 | 0.0128 | 51% |
| Si–Ni | 2.354 | 2 | 0.0029 | 0.0032 | 0.0041 | 0.0054 | 0.0076 | 0.0098 | 44% |
| Si–Ni | 2.358 | 2 | 0.0033 | 0.0038 | 0.0053 | 0.0072 | 0.0102 | 0.0133 | 50% |
| Si–Ni | 2.358 | 2 | 0.0032 | 0.0035 | 0.0047 | 0.0063 | 0.0088 | 0.0115 | 50% |
| Si–Ni | 2.367 | 2 | 0.0033 | 0.0036 | 0.0048 | 0.0065 | 0.0091 | 0.0119 | 49% |
| Si–Ni | 2.369 | 2 | 0.0033 | 0.0039 | 0.0054 | 0.0073 | 0.0104 | 0.0137 | 48% |
| Si–Ni | 2.407 | 2 | 0.0032 | 0.0037 | 0.0050 | 0.0068 | 0.0096 | 0.0125 | 31% |
| Si–Ni | 2.411 | 2 | 0.0034 | 0.0040 | 0.0056 | 0.0076 | 0.0109 | 0.0143 | 40% |
| Si–Ni | 2.413 | 2 | 0.0032 | 0.0037 | 0.0052 | 0.0070 | 0.0099 | 0.0129 | 31% |
| Si–Ni | 2.416 | 2 | 0.0034 | 0.0038 | 0.0052 | 0.0071 | 0.0100 | 0.0131 | 37% |
| Si–Ni | 2.422 | 2 | 0.0034 | 0.0040 | 0.0057 | 0.0077 | 0.0111 | 0.0145 | 37% |
| Si–Ni | 2.436 | 2 | 0.0035 | 0.0042 | 0.0060 | 0.0082 | 0.0117 | 0.0153 | 35% |
| Si–Ni | 2.442 | 2 | 0.0035 | 0.0040 | 0.0057 | 0.0077 | 0.0110 | 0.0144 | 35% |
| Si–Ni | 2.444 | 2 | 0.0036 | 0.0042 | 0.0061 | 0.0083 | 0.0119 | 0.0156 | 34% |
| Si–Ni | 2.452 | 2 | 0.0035 | 0.0042 | 0.0060 | 0.0083 | 0.0118 | 0.0155 | 30% |
| Si–Ni | 2.457 | 2 | 0.0035 | 0.0043 | 0.0062 | 0.0085 | 0.0122 | 0.0160 | 25% |
| Si–Ni | 2.694 | 2 | 0.0068 | 0.0114 | 0.0200 | 0.0291 | 0.0431 | 0.0572 | −7% |
| Si–Ni | 2.759 | 2 | 0.0067 | 0.0107 | 0.0185 | 0.0269 | 0.0398 | 0.0528 | −13% |
| In–Si | 2.713 | 2 | 0.0030 | 0.0035 | 0.0050 | 0.0068 | 0.0097 | 0.0127 | 50% |
| In–Si | 2.753 | 2 | 0.0033 | 0.0042 | 0.0064 | 0.0088 | 0.0128 | 0.0168 | 54% |
| In–Si | 2.895 | 2 | 0.0033 | 0.0042 | 0.0063 | 0.0088 | 0.0127 | 0.0167 | 37% |
| In–Si | 2.903 | 2 | 0.0034 | 0.0043 | 0.0065 | 0.0090 | 0.0131 | 0.0172 | 36% |
| In–Si | 2.914 | 2 | 0.0036 | 0.0051 | 0.0080 | 0.0113 | 0.0165 | 0.0218 | 37% |
| In–Si | 2.934 | 2 | 0.0037 | 0.0054 | 0.0087 | 0.0124 | 0.0182 | 0.0240 | 38% |
| In–Si | 3.415 | 2 | 0.0034 | 0.0045 | 0.0069 | 0.0096 | 0.0140 | 0.0184 | 21% |
| In–Si | 3.473 | 2 | 0.0040 | 0.0063 | 0.0104 | 0.0150 | 0.0220 | 0.0290 | 19% |
| Ni–Ni | 2.372 | 2 | 0.0018 | 0.0019 | 0.0024 | 0.0031 | 0.0043 | 0.0056 | 53% |
| Ni–Ni | 2.373 | 2 | 0.0018 | 0.0019 | 0.0024 | 0.0031 | 0.0043 | 0.0056 | 53% |
| Ni–Ni | 2.484 | 2 | 0.0023 | 0.0026 | 0.0036 | 0.0048 | 0.0068 | 0.0089 | 57% |
| Ni–Ni | 2.486 | 2 | 0.0023 | 0.0025 | 0.0035 | 0.0047 | 0.0067 | 0.0088 | 56% |
| Ni–Ni | 2.524 | 2 | 0.0026 | 0.0030 | 0.0044 | 0.0061 | 0.0088 | 0.0115 | 58% |
| Ni–Ni | 2.533 | 2 | 0.0027 | 0.0031 | 0.0045 | 0.0062 | 0.0089 | 0.0117 | 57% |
| Ni–Ni | 2.539 | 2 | 0.0026 | 0.0030 | 0.0043 | 0.0059 | 0.0085 | 0.0112 | 55% |
| Ni–Ni | 2.545 | 2 | 0.0027 | 0.0030 | 0.0044 | 0.0061 | 0.0087 | 0.0114 | 55% |
| Ni–Ni | 2.588 | 2 | 0.0028 | 0.0034 | 0.0051 | 0.0072 | 0.0104 | 0.0136 | 42% |
| Ni–Ni | 2.605 | 2 | 0.0029 | 0.0035 | 0.0053 | 0.0075 | 0.0108 | 0.0142 | 39% |
| In–Ni | 2.650 | 2 | 0.0024 | 0.0030 | 0.0047 | 0.0067 | 0.0097 | 0.0128 | 39% |
| In–Ni | 2.739 | 2 | 0.0028 | 0.0041 | 0.0069 | 0.0099 | 0.0145 | 0.0193 | 37% |
| In–Ni | 2.744 | 2 | 0.0029 | 0.0041 | 0.0068 | 0.0097 | 0.0143 | 0.0190 | 36% |
| In–Ni | 2.749 | 2 | 0.0029 | 0.0042 | 0.0069 | 0.0100 | 0.0146 | 0.0194 | 36% |
| In–Ni | 2.769 | 2 | 0.0034 | 0.0051 | 0.0088 | 0.0128 | 0.0189 | 0.0250 | 28% |
| In–Ni | 2.809 | 2 | 0.0034 | 0.0056 | 0.0099 | 0.0144 | 0.0213 | 0.0283 | 35% |
| In–Ni | 2.851 | 2 | 0.0035 | 0.0059 | 0.0103 | 0.0150 | 0.0223 | 0.0296 | 30% |
| In–Ni | 2.912 | 2 | 0.0045 | 0.0087 | 0.0160 | 0.0236 | 0.0351 | 0.0467 | 19% |
| In–In | 2.961 | 2 | 0.0026 | 0.0042 | 0.0073 | 0.0107 | 0.0159 | 0.0210 | 67% |
| In–In | 2.966 | 1 | 0.0026 | 0.0042 | 0.0073 | 0.0107 | 0.0159 | 0.0211 | 78% |
| In–In | 2.972 | 2 | 0.0023 | 0.0033 | 0.0056 | 0.0082 | 0.0121 | 0.0160 | 52% |
| In–In | 2.989 | 2 | 0.0027 | 0.0049 | 0.0088 | 0.0129 | 0.0192 | 0.0255 | 66% |
| In–In | 3.064 | 2 | 0.0032 | 0.0062 | 0.0113 | 0.0167 | 0.0248 | 0.0330 | 61% |
| In–In | 3.100 | 1 | 0.0038 | 0.0081 | 0.0151 | 0.0224 | 0.0334 | 0.0445 | 82% |
| In–In | 3.121 | 2 | 0.0036 | 0.0081 | 0.0153 | 0.0226 | 0.0338 | 0.0449 | 42% |
| In–In | 3.146 | 1 | 0.0045 | 0.0114 | 0.0219 | 0.0325 | 0.0486 | 0.0647 | 70% |
| In–In | 3.146 | 2 | 0.0037 | 0.0083 | 0.0156 | 0.0231 | 0.0345 | 0.0459 | 39% |
| In–In | 3.193 | 2 | 0.0039 | 0.0089 | 0.0167 | 0.0248 | 0.0370 | 0.0492 | 38% |
| In–In | 3.280 | 1 | 0.0030 | 0.0053 | 0.0096 | 0.0141 | 0.0209 | 0.0278 | 20% |
| In–In | 3.305 | 1 | 0.0042 | 0.0102 | 0.0194 | 0.0288 | 0.0431 | 0.0573 | 50% |
| In–In | 3.311 | 1 | 0.0030 | 0.0055 | 0.0100 | 0.0147 | 0.0218 | 0.0290 | 19% |
| In–In | 3.320 | 2 | 0.0040 | 0.0094 | 0.0179 | 0.0265 | 0.0396 | 0.0527 | 21% |
| In–In | 3.470 | 2 | 0.0064 | 0.0200 | 0.0389 | 0.0581 | 0.0869 | 0.1158 | 32% |
| In–In | 3.763 | 2 | 0.0032 | 0.0060 | 0.0109 | 0.0161 | 0.0240 | 0.0319 | 12% |
| In–In | 3.763 | 2 | 0.0098 | 0.0370 | 0.0730 | 0.1093 | 0.1637 | 0.2182 | 0% |
| In–In | 3.763 | 2 | 0.0037 | 0.0078 | 0.0146 | 0.0216 | 0.0323 | 0.0429 | 13% |
| In–In | 3.763 | 2 | 0.0075 | 0.0250 | 0.0490 | 0.0731 | 0.1095 | 0.1459 | −5% |

Where a shell is narrow, a measurement sees its thermal σ² and the static variance of its lengths added together. By kind, and split at any gap of over 0.2 Å, these are:

| Pair | Contacts in the primitive cell | Mean length (Å) | Static variance (Å²) | Thermal σ² at 20 K (Å²) | At 300 K | Range of lengths (Å) | Range of σ² at 300 K |
| --- | --- | --- | --- | --- | --- | --- | --- |
| Si–Si | 16 | 2.669 | 0.0090 | 0.0045 | 0.0097 | 2.571 to 2.838 | 0.0068 to 0.0210 |
| Si–Ni from 2.29 Å | 64 | 2.366 | 0.0023 | 0.0032 | 0.0065 | 2.289 to 2.457 | 0.0048 to 0.0085 |
| Si–Ni from 2.69 Å | 4 | 2.726 | 0.0011 | 0.0068 | 0.0280 | 2.694 to 2.759 | 0.0269 to 0.0291 |
| In–Si from 2.71 Å | 12 | 2.852 | 0.0074 | 0.0034 | 0.0095 | 2.713 to 2.934 | 0.0068 to 0.0124 |
| In–Si from 3.42 Å | 4 | 3.444 | 0.0008 | 0.0037 | 0.0123 | 3.415 to 3.473 | 0.0096 to 0.0150 |
| Ni–Ni | 20 | 2.505 | 0.0057 | 0.0025 | 0.0055 | 2.372 to 2.605 | 0.0031 to 0.0075 |
| In–Ni | 16 | 2.778 | 0.0055 | 0.0032 | 0.0128 | 2.650 to 2.912 | 0.0067 to 0.0236 |
| In–In from 2.96 Å | 24 | 3.149 | 0.0239 | 0.0036 | 0.0221 | 2.961 to 3.470 | 0.0082 to 0.0581 |
| In–In from 3.76 Å | 8 | 3.763 | 0.0000 | 0.0060 | 0.0550 | 3.763 to 3.763 | 0.0161 to 0.1093 |

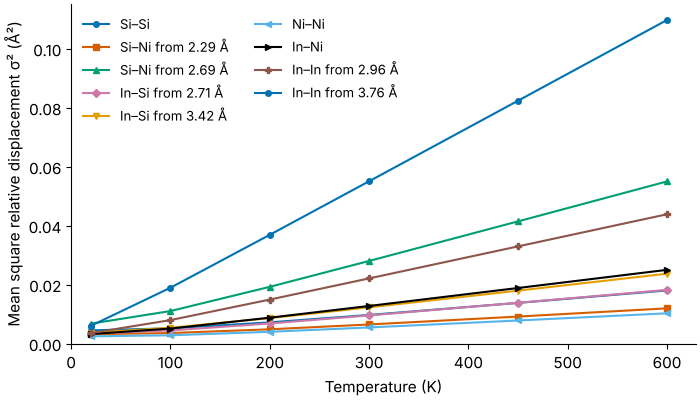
The mean σ² of each kind of near contact in S1. A stiff bond has a small value that rises slowly.

### Pair distribution

Every pair within 13.5 Å adds a Gaussian of variance σ² at its distance. With ρᵢⱼ(r) the pairs of two elements per Å and per atom, each counted from both of its atoms, ρ the atoms per Å³ and w an element's weight, G(r) = Σ wᵢ·wⱼ·ρᵢⱼ(r)/(⟨w⟩²·r) − 4πr·ρ. Here ρ = 1/15.082. For X-rays w is taken as the atomic number, and for neutrons it is the natural element's scattering length in pymatgen's table. At 300 K, in 1/Å²:

| r (Å) | X-rays | neutrons |
| --- | --- | --- |
| 1.20 | −1.00 | −1.00 |
| 1.30 | −1.08 | −1.08 |
| 1.40 | −1.17 | −1.17 |
| 1.50 | −1.25 | −1.25 |
| 1.60 | −1.33 | −1.33 |
| 1.70 | −1.42 | −1.42 |
| 1.80 | −1.50 | −1.50 |
| 1.90 | −1.58 | −1.58 |
| 2.00 | −1.67 | −1.67 |
| 2.10 | −1.71 | −1.68 |
| 2.20 | −1.06 | −0.24 |
| 2.30 | 1.61 | 5.55 |
| 2.40 | 2.43 | 7.72 |
| 2.50 | 1.25 | 5.35 |
| 2.60 | 0.74 | 2.76 |
| 2.70 | 0.76 | 0.46 |
| 2.80 | 0.96 | −0.43 |
| 2.90 | 1.39 | −1.04 |
| 3.00 | 1.37 | −1.58 |
| 3.10 | 0.47 | −1.94 |
| 3.20 | −0.12 | −1.99 |
| 3.30 | −0.45 | −1.88 |
| 3.40 | −0.92 | −1.80 |
| 3.50 | −1.38 | −1.67 |
| 3.60 | −1.21 | −0.77 |
| 3.70 | −0.50 | 0.72 |
| 3.80 | −0.32 | 1.14 |
| 3.90 | −0.75 | 0.19 |
| 4.00 | −0.70 | −0.11 |
| 4.10 | −0.26 | 0.72 |
| 4.20 | 0.14 | 1.81 |
| 4.30 | 1.26 | 3.90 |
| 4.40 | 2.69 | 5.74 |
| 4.50 | 3.20 | 5.33 |
| 4.60 | 2.72 | 3.17 |
| 4.70 | 1.73 | 1.60 |
| 4.80 | −0.19 | −0.60 |
| 4.90 | −1.66 | −2.47 |
| 5.00 | −1.93 | −2.69 |
| 5.10 | −2.02 | −2.59 |
| 5.20 | −2.44 | −2.66 |
| 5.30 | −2.78 | −2.80 |
| 5.40 | −2.49 | −2.30 |
| 5.50 | −1.83 | −1.21 |
| 5.60 | −1.17 | −0.15 |
| 5.70 | −0.21 | 1.05 |
| 5.80 | 0.88 | 2.35 |
| 5.90 | 1.40 | 2.48 |
| 6.00 | 2.26 | 2.79 |
| 6.10 | 2.89 | 2.86 |
| 6.20 | 2.50 | 1.62 |
| 6.30 | 1.87 | 0.74 |
| 6.40 | 1.19 | 0.91 |
| 6.50 | 0.54 | 1.40 |
| 6.60 | −0.07 | 0.89 |
| 6.70 | −0.36 | 0.25 |
| 6.80 | −0.10 | 0.30 |
| 6.90 | 0.31 | 0.09 |
| 7.00 | 0.06 | −0.81 |
| 7.10 | −0.67 | −1.52 |
| 7.20 | −1.17 | −1.92 |
| 7.30 | −1.08 | −1.71 |
| 7.40 | −0.83 | −1.18 |
| 7.50 | −0.99 | −1.00 |
| 7.60 | −1.78 | −1.76 |
| 7.70 | −2.26 | −1.90 |
| 7.80 | −1.29 | 0.31 |
| 7.90 | 0.39 | 3.08 |
| 8.00 | 1.15 | 3.78 |

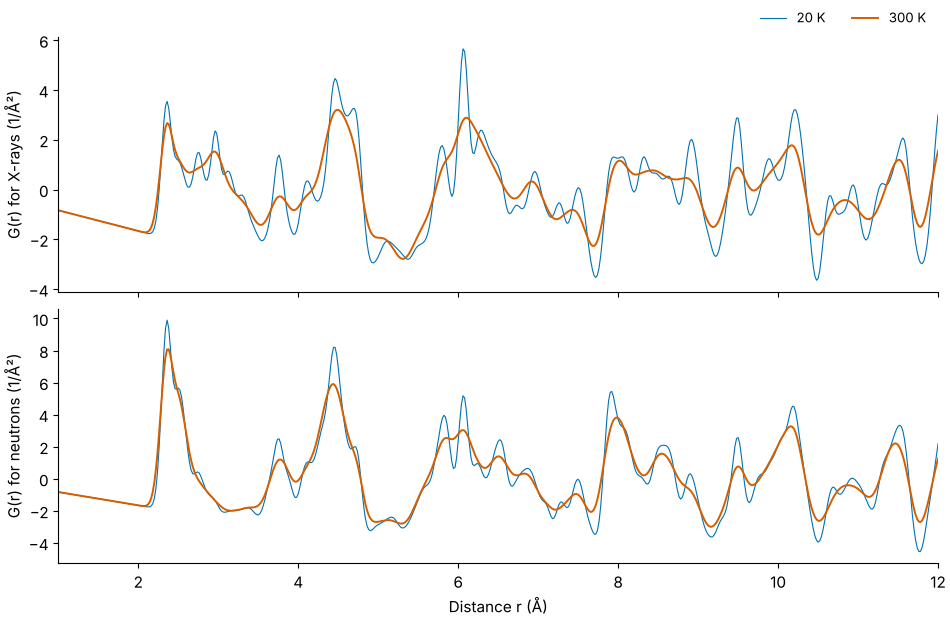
The reduced pair distribution function of S1 at 20 and 300 K, weighted for X-rays and for neutrons. The peaks' widths come from harmonic vibration alone, with no instrument's blur.

### Kinetic energies and isotopes

An atom's kinetic energy K is half of its share of every mode's energy, and its mean force constant is its mass times its mean square angular frequency. K exceeds the classical 3kT/2 by an amount that, when hot, goes as the force constant over the mass, so among one element's sites the stiffest draws the heavy isotopes most. Modes too soft to count elsewhere are given their classical energy here. For a nominal isotope one unit heavier than the element's mean mass m, whether or not it has one, ln β = (K/kT − 3/2)/(m + 1), to first order in the mass. For the first site below at 300 K that is (44.936/25.852 − 1.5)/(28.09 + 1) = 8.19×10⁻³. Between two phases at equilibrium the difference of their 1000 ln β is the vibrational part of the fractionation, per thousand. In the heaviest elements the nucleus's size matters more.

| Element | Atoms | Nearest neighbour (Å) | K at 20 K (meV) | K at 300 K | K at 600 K | Force constant (N/m) | 1000 ln β at 300 K | At 600 K |
| --- | --- | --- | --- | --- | --- | --- | --- | --- |
| Si | 2 | 2.311 | 25.720 | 44.936 | 80.738 | 143 | 8.19 | 2.12 |
| Si | 2 | 2.337 | 27.813 | 45.558 | 81.050 | 157 | 9.02 | 2.32 |
| Si | 2 | 2.289 | 27.222 | 45.409 | 80.976 | 154 | 8.82 | 2.27 |
| Si | 2 | 2.316 | 25.930 | 45.001 | 80.771 | 145 | 8.28 | 2.14 |
| Si | 2 | 2.334 | 27.826 | 45.578 | 81.060 | 158 | 9.04 | 2.33 |
| Si | 2 | 2.300 | 26.570 | 45.079 | 80.800 | 146 | 8.38 | 2.16 |
| Ni | 2 | 2.324 | 18.474 | 42.050 | 79.224 | 156 | 2.12 | 0.54 |
| Ni | 2 | 2.311 | 20.037 | 42.824 | 79.635 | 195 | 2.62 | 0.67 |
| Ni | 2 | 2.346 | 19.797 | 42.747 | 79.593 | 191 | 2.57 | 0.66 |
| Ni | 2 | 2.289 | 15.955 | 41.306 | 78.842 | 120 | 1.64 | 0.42 |
| Ni | 2 | 2.333 | 18.540 | 42.068 | 79.233 | 157 | 2.13 | 0.54 |
| Ni | 2 | 2.300 | 15.439 | 41.233 | 78.805 | 117 | 1.59 | 0.40 |
| In | 2 | 2.650 | 10.833 | 39.937 | 78.140 | 107 | 0.39 | 0.10 |
| In | 2 | 2.966 | 7.113 | 39.294 | 77.815 | 47 | 0.17 | 0.04 |
| In | 2 | 2.739 | 9.023 | 39.559 | 77.948 | 72 | 0.26 | 0.07 |
| In | 2 | 2.753 | 8.178 | 39.466 | 77.902 | 63 | 0.23 | 0.06 |

## Limits

As a test, six supercells were drawn from the harmonic phonons' own distribution of displacements, with zero-point motion. This is the rms force that the harmonic constants miss in them, as a share of the whole, at the first of 100, 300 and 600 K where it passes 40%. The test's supercell is smaller than the phonons', and has harmonic constants of its own. A large share need not shift an element's mean frequency much.

| T (K) | All atoms of S1 | Si | Ni | In |
| --- | --- | --- | --- | --- |
| 600 | 39% | 37% | 38% | 47% |

The motion is harmonic, so the peaks are symmetric. These values have no error bar of their own. With the force constants interpolated between the supercell's own wave vectors, S1 has imaginary modes down to 0.34i THz, which are left out of any sum that meets them. At q = (−3/8, −7/16, −1/4) in the conventional cell's reciprocal axes, interpolation gives 0.34i THz, and a supercell that holds that wave vector gives 0.34i THz. So the structure may distort when cold, and values that hang on the lowest modes are unsure. For In in S1 47% of the rms force isn't harmonic at 600 K, so that element's motion is rough from there. No separate long-range electric term is added to the phonons, so the splitting of longitudinal from transverse optical modes is missing at Γ and rough near it. Neutrons are strongly absorbed by natural In, and that absorption is left out.
